# The orderings of TiMn2Se4O2 on framework F1

The nominal charges in TiMn2Se4O2 are Ti +4, Mn +4, Se -2 and O -2. This lists ways in which its elements can be arranged on one framework, each relaxed, atoms and cell together. These energies come from a learned interatomic potential, not from DFT, and are for static structures at zero pressure.

Framework F1 was taken from state S1. In its cell of 36 atoms, Ti and Mn share sites, which gives 495 arrangements. With the shared sites taken as alike it has space group P21/c, and 8 symmetry operations map the cell on itself. Symmetry leaves 71 distinct ones, and all were relaxed.

The mean cell, in Å and degrees: a 8.648, b 8.652, c 10.587, α 112.2, β 67.9, γ 106.9
Its other atoms, in fractional coordinates:
Se 0.620 0.700 0.152
Se 0.629 0.052 0.852
Se 0.873 0.806 0.216
Se 0.800 0.380 0.150
Se 0.380 0.943 0.781
Se 0.950 0.870 0.848
Se 0.195 0.632 0.220
Se 0.557 0.620 0.780
Se 0.121 0.198 0.150
Se 0.130 0.553 0.850
Se 0.371 0.308 0.218
Se 0.303 0.880 0.149
Se 0.880 0.445 0.783
Se 0.450 0.370 0.848
Se 0.694 0.129 0.217
Se 0.057 0.121 0.782
O 0.548 0.637 0.457
O 0.883 0.800 0.546
O 0.701 0.115 0.543
O 0.872 0.453 0.458
O 0.053 0.133 0.457
O 0.383 0.306 0.543
O 0.204 0.618 0.544
O 0.366 0.956 0.458
The shared sites:
1 0.963 0.632 0.598
2 0.789 0.619 0.400
3 0.626 0.875 0.999
4 0.625 0.376 0.000
5 0.381 0.714 0.401
6 0.871 0.038 0.600
7 0.464 0.131 0.599
8 0.289 0.119 0.401
9 0.125 0.375 0.001
10 0.124 0.875 0.000
11 0.884 0.212 0.401
12 0.368 0.542 0.599

Each line gives the elements on the shared sites in that order, the space group before relaxing if it isn't P1, the number of arrangements that symmetry makes the same as this one, the relaxed volume in Å³/atom, and the energy in meV per atom above the lowest state of TiMn2Se4O2 that the search found. 

Mn Ti Mn Ti Mn Ti Mn Ti Mn Mn Mn Mn, ×8, 18.75, +59.9
Mn Mn Mn Mn Mn Ti Ti Ti Mn Mn Ti Mn, P-1, ×4, 18.32, +77.0
Mn Ti Mn Mn Mn Mn Mn Ti Ti Ti Mn Mn, ×8, 18.59, +133.6
Mn Mn Ti Ti Mn Mn Mn Mn Ti Ti Mn Mn, P21/c, ×1, 18.35, +301.6
Mn Ti Mn Mn Mn Ti Mn Ti Mn Mn Ti Mn, ×8, 18.61, +46.6
Mn Ti Mn Mn Mn Mn Mn Ti Ti Mn Ti Mn, ×8, 18.73, +68.4
Mn Mn Mn Ti Ti Mn Mn Ti Ti Mn Mn Mn, ×8, 18.50, +145.6
Mn Ti Mn Mn Mn Ti Mn Ti Mn Ti Mn Mn, ×8, 18.67, +59.5
Mn Mn Mn Mn Mn Mn Ti Ti Ti Mn Ti Mn, ×8, 18.62, +106.2
Mn Ti Mn Ti Mn Mn Mn Ti Ti Mn Mn Mn, ×8, 18.58, +133.4
Mn Ti Mn Ti Mn Mn Mn Mn Ti Ti Mn Mn, ×8, 18.52, +211.7
Mn Ti Mn Mn Mn Mn Ti Mn Mn Mn Ti Ti, P-1, ×4, 18.70, +11.7
Mn Ti Mn Mn Mn Mn Mn Mn Ti Ti Ti Mn, ×8, 18.65, +144.6
Mn Mn Mn Ti Mn Mn Ti Mn Ti Mn Ti Mn, ×8, 18.53, +136.6
Ti Ti Mn Mn Mn Mn Mn Ti Mn Mn Ti Mn, ×8, 18.71, +25.0
Mn Mn Mn Ti Mn Mn Mn Mn Mn Ti Ti Ti, P-1, ×4, 18.65, +124.8
Mn Ti Mn Ti Mn Mn Mn Mn Ti Mn Ti Mn, ×8, 18.57, +142.1
Mn Ti Mn Ti Mn Ti Mn Mn Mn Ti Mn Mn, ×8, 18.49, +135.5
Ti Mn Mn Ti Mn Mn Mn Ti Ti Mn Mn Mn, P-1, ×4, 18.53, +131.9
Mn Mn Mn Ti Mn Ti Mn Mn Ti Ti Mn Mn, ×8, 18.48, +210.7
Ti Mn Mn Mn Mn Mn Mn Ti Ti Mn Ti Mn, ×8, 18.65, +60.4
Mn Mn Mn Mn Mn Ti Mn Mn Ti Ti Ti Mn, ×8, 18.36, +154.7
Mn Ti Mn Ti Mn Mn Ti Mn Mn Ti Mn Mn, P-1, ×4, 18.61, +127.7
Mn Ti Mn Mn Mn Ti Ti Mn Ti Mn Mn Mn, ×8, 18.73, +63.9
Mn Ti Mn Mn Mn Mn Mn Mn Ti Mn Ti Ti, ×8, 18.68, +61.8
Mn Mn Mn Ti Mn Ti Mn Mn Ti Mn Ti Mn, ×8, 18.38, +154.6
Mn Ti Mn Mn Ti Ti Mn Mn Ti Mn Mn Mn, ×8, 18.73, +66.7
Ti Mn Mn Ti Mn Mn Mn Mn Ti Mn Ti Mn, ×8, 18.49, +137.8
Mn Ti Mn Mn Mn Mn Ti Ti Mn Mn Ti Mn, ×8, 18.76, +44.6
Mn Ti Mn Mn Ti Mn Mn Ti Mn Mn Ti Mn, Pc, ×2, 18.65, +32.9
Mn Ti Mn Ti Mn Mn Ti Ti Mn Mn Mn Mn, ×8, 18.56, +68.3
Mn Mn Mn Mn Mn Ti Mn Ti Ti Mn Ti Mn, ×8, 18.48, +93.9
Mn Mn Mn Ti Mn Ti Mn Ti Ti Mn Mn Mn, ×8, 18.52, +139.7
Mn Ti Mn Mn Mn Mn Mn Ti Ti Mn Mn Ti, ×8, 18.67, +58.1
Mn Mn Mn Ti Mn Mn Mn Ti Mn Ti Ti Mn, ×8, 18.49, +135.2
Mn Mn Mn Mn Mn Ti Ti Mn Ti Mn Ti Mn, ×8, 18.58, +94.4
Mn Ti Mn Ti Mn Mn Mn Mn Mn Ti Ti Mn, ×8, 18.62, +140.9
Mn Ti Mn Ti Mn Ti Mn Mn Ti Mn Mn Mn, ×8, 18.57, +138.1
Mn Mn Mn Mn Ti Ti Mn Mn Ti Mn Ti Mn, ×8, 18.53, +69.8
Mn Ti Mn Mn Mn Ti Mn Mn Ti Mn Ti Mn, ×8, 18.75, +106.6
Ti Ti Mn Mn Mn Ti Mn Ti Mn Mn Mn Mn, ×8, 18.73, +18.1
Mn Mn Mn Ti Mn Mn Mn Mn Ti Mn Ti Ti, P-1, ×4, 18.59, +129.8
Ti Ti Mn Mn Mn Mn Mn Ti Ti Mn Mn Mn, ×8, 18.57, +64.7
Mn Mn Mn Mn Ti Ti Mn Ti Ti Mn Mn Mn, ×8, 18.62, +64.4
Mn Mn Mn Mn Mn Ti Ti Ti Ti Mn Mn Mn, ×8, 18.74, +109.1
Mn Mn Mn Mn Mn Mn Mn Ti Ti Mn Ti Ti, ×8, 18.61, +62.4
Mn Ti Mn Ti Mn Mn Mn Ti Mn Ti Mn Mn, ×4, 18.54, +129.1
Mn Mn Mn Ti Mn Mn Ti Ti Mn Ti Mn Mn, P-1, ×4, 18.39, +154.6
Mn Ti Mn Mn Mn Ti Mn Ti Ti Mn Mn Mn, ×8, 18.72, +59.6
Ti Ti Mn Mn Mn Mn Mn Mn Ti Mn Ti Mn, ×8, 18.57, +87.6
Mn Ti Mn Ti Mn Mn Mn Ti Mn Mn Ti Mn, ×8, 18.66, +71.1
Mn Mn Mn Ti Mn Ti Mn Ti Mn Ti Mn Mn, ×8, 18.52, +130.3
Mn Ti Mn Mn Mn Mn Ti Ti Ti Mn Mn Mn, ×8, 18.62, +65.3
Mn Ti Mn Mn Ti Mn Mn Ti Ti Mn Mn Mn, ×8, 18.71, +71.7
Mn Mn Mn Ti Mn Mn Mn Ti Ti Mn Ti Mn, ×8, 18.49, +142.5
Ti Mn Mn Mn Ti Mn Ti Mn Mn Mn Ti Mn, P21, ×2, 18.99, 0.0
Ti Mn Mn Mn Mn Ti Mn Mn Ti Mn Ti Mn, ×8, 18.56, +107.6
Mn Mn Mn Ti Mn Ti Mn Ti Mn Mn Ti Mn, ×8, 18.46, +90.5
Mn Ti Mn Mn Mn Ti Ti Ti Mn Mn Mn Mn, ×8, 18.81, +34.9
Mn Mn Mn Ti Mn Mn Mn Ti Ti Ti Mn Mn, ×8, 18.46, +214.6
Mn Ti Mn Mn Mn Mn Mn Ti Mn Mn Ti Ti, ×8, 18.67, +14.7
Ti Ti Mn Mn Mn Mn Ti Ti Mn Mn Mn Mn, P-1, ×2, 18.55, +10.1
Mn Ti Mn Mn Ti Mn Mn Mn Ti Mn Ti Mn, ×8, 18.72, +71.1
Mn Mn Mn Ti Mn Ti Mn Mn Mn Ti Ti Mn, P-1, ×4, 18.35, +146.1
Mn Ti Mn Mn Mn Mn Ti Mn Ti Mn Ti Mn, ×8, 18.63, +64.3
Mn Ti Ti Mn Mn Mn Mn Ti Ti Mn Mn Mn, ×4, 18.65, +127.1
Mn Ti Mn Ti Mn Mn Ti Mn Ti Mn Mn Mn, P-1, ×4, 18.69, +131.0
Ti Mn Mn Mn Mn Ti Mn Ti Ti Mn Mn Mn, ×8, 18.53, +64.6
Mn Ti Mn Mn Mn Ti Ti Mn Mn Mn Ti Mn, ×8, 18.65, +46.1
Mn Mn Mn Ti Mn Mn Mn Mn Ti Ti Ti Mn, ×8, 18.50, +209.3
Mn Ti Mn Mn Mn Mn Ti Mn Ti Ti Mn Mn, P-1, ×4, 18.63, +133.5

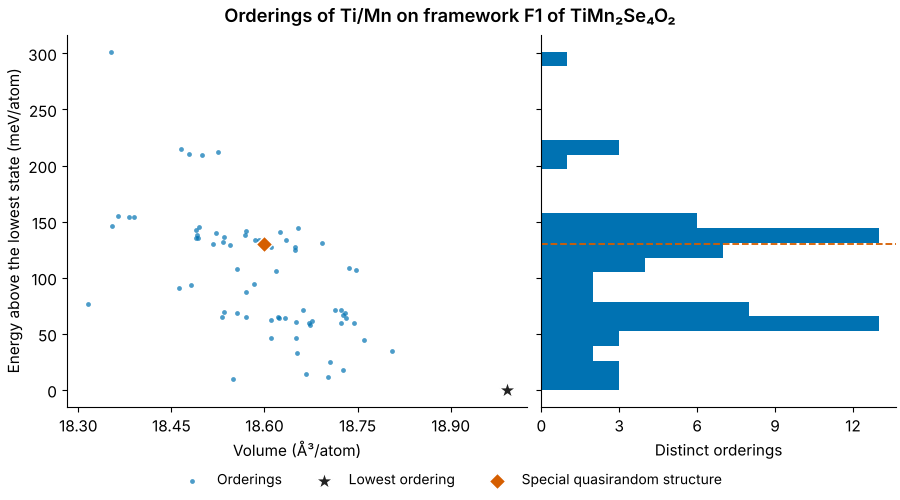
The 71 distinct orderings of Ti/Mn in the 36-atom cell of framework F1 lie from 0.0 to +301.6 meV/atom once relaxed. The special quasirandom structure lies at +129.8. The mean over all arrangements is +99.8.
